# Infrared spectrum and reflectivity: Y2Si3Se3F30, polymorph F2

The nominal charges in Y2Si3Se3F30 are Y +3, Si +4, Se +4 and F -1.

The state of this polymorph that was run is F2-1.

## The lines

A vibration absorbs infrared light if it moves charge. Its dipole p is the sum over the atoms of the Born charge times the mass-weighted eigenvector over the root of the mass. The modes are from r²SCAN+rVV10 and the Born charges from r²SCAN, both in our DFT code. A line's strength, averaged over directions, is 974.88 |p|² in km/mol of cells, with p in e/√amu. For the strongest, at 694 cm⁻¹ (A), that is 974.88 × 0.76047 = 741.4 km/mol, and the cell holds one formula unit.

| cm⁻¹ | µm | Symmetry | Strength (km/mol per formula unit) | Share of all (%) | Share along x, y, z (%) | Kinetic energy and motion |
| --- | --- | --- | --- | --- | --- | --- |
| 32.4 | 308.9 | A | 0.873 | 0.0 | 89 5 6 | F 69%, Se 17% |
| 38.5 | 259.7 | A | 0.454 | 0.0 | 29 49 22 | F 75%, Se 19% |
| 42.6 | 234.5 | A | 0.294 | 0.0 | 43 34 23 | F 71%, Se 21% |
| 47.2 | 211.7 | A | 2.24 | 0.0 | 38 57 4 | F 61%, Se 30% |
| 55.1 | 181.6 | A | 5.85 | 0.1 | 22 69 10 | F 67%, Se 24% |
| 58.4 | 171.1 | A | 3.21 | 0.0 | 21 53 26 | F 70% |
| 61.7 | 162.1 | A | 2.65 | 0.0 | 60 5 35 | F 85% |
| 63.9 | 156.5 | A | 1.22 | 0.0 | 82 13 5 | F 76%, Se 16% |
| 67.4 | 148.4 | A | 1.84 | 0.0 | 11 71 18 | F 81% |
| 75.0 | 133.3 | A | 5.38 | 0.0 | 51 22 27 | F 71%, Se 21% |
| 77.7 | 128.7 | A | 3.12 | 0.0 | 3 14 83 | F 80%, Se 16% |
| 79.5 | 125.7 | A | 1.55 | 0.0 | 0 40 59 | F 58%, Se 39% |
| 81.9 | 122.1 | A | 0.932 | 0.0 | 40 23 37 | F 77% |
| 89.8 | 111.4 | A | 0.815 | 0.0 | 50 22 28 | F 67%, Se 22% |
| 101.4 | 98.7 | A | 7.75 | 0.1 | 2 37 62 | F 84% |
| 103.5 | 96.6 | A | 0.373 | 0.0 | 28 9 63 | F 82% |
| 104.9 | 95.3 | A | 4.09 | 0.0 | 72 3 24 | F 74%, Se 16% |
| 108.0 | 92.6 | A | 5.09 | 0.0 | 1 2 97 | F 82% |
| 112.7 | 88.7 | A | 7.93 | 0.1 | 47 34 19 | F 87% |
| 117.9 | 84.8 | A | 1.54 | 0.0 | 2 89 9 | F 74% |
| 118.3 | 84.5 | A | 5.55 | 0.0 | 49 50 0 | F 79% |
| 124.6 | 80.3 | A | 6.82 | 0.1 | 3 28 70 | F 75% |
| 128.3 | 77.9 | A | 4.48 | 0.0 | 8 44 48 | F 82% |
| 130.7 | 76.5 | A | 8.78 | 0.1 | 68 5 27 | F 70%, Y 16% |
| 135.1 | 74.0 | A | 5.39 | 0.0 | 8 34 58 | F 86% |
| 138.4 | 72.3 | A | 2.70 | 0.0 | 6 73 21 | F 72% |
| 141.2 | 70.8 | A | 5.41 | 0.0 | 26 11 63 | F 74% |
| 145.8 | 68.6 | A | 48.0 | 0.4 | 9 44 47 | F 88% |
| 149.7 | 66.8 | A | 15.3 | 0.1 | 0 65 35 | F 88% |
| 157.2 | 63.6 | A | 8.58 | 0.1 | 32 23 45 | F 75% |
| 162.0 | 61.7 | A | 27.8 | 0.2 | 18 42 40 | F 84% |
| 167.1 | 59.9 | A | 18.5 | 0.2 | 62 22 16 | F 82% |
| 169.6 | 58.9 | A | 60.9 | 0.5 | 4 57 39 | F 63%, Y 29% |
| 175.9 | 56.8 | A | 24.8 | 0.2 | 86 5 9 | F 57%, Y 31% |
| 179.3 | 55.8 | A | 39.9 | 0.3 | 77 0 23 | F 74% |
| 193.6 | 51.7 | A | 9.93 | 0.1 | 23 21 55 | F 82% |
| 199.0 | 50.3 | A | 43.9 | 0.4 | 37 54 9 | F 64%, Y 30% |
| 203.5 | 49.1 | A | 130 | 1.1 | 57 40 2 | F 73%, Y 20% |
| 208.7 | 47.9 | A | 236 | 2.1 | 79 21 0 | F 75%, Y 18% |
| 214.3 | 46.7 | A | 2.77 | 0.0 | 11 33 57 | F 89% |
| 221.0 | 45.3 | A | 128 | 1.1 | 1 96 4 | F 68%, Y 21% |
| 226.5 | 44.1 | A | 230 | 2.0 | 60 39 0 | F 52%, Y 44% |
| 237.5 | 42.1 | A | 61.2 | 0.5 | 78 10 12 | F 59%, Y 33% |
| 241.2 | 41.5 | A | 116 | 1.0 | 4 85 11 | F 74%, Y 16% |
| 253.6 | 39.4 | A | 147 | 1.3 | 43 49 8 | F 87% |
| 261.5 | 38.2 | A | 22.6 | 0.2 | 19 14 67 | F 96% |
| 263.3 | 38.0 | A | 59.3 | 0.5 | 2 97 2 | F 94% |
| 269.2 | 37.1 | A | 20.6 | 0.2 | 17 70 13 | F 95% |
| 270.0 | 37.0 | A | 22.2 | 0.2 | 11 14 75 | F 97% |
| 274.4 | 36.4 | A | 84.0 | 0.7 | 21 43 36 | F 93% |
| 280.8 | 35.6 | A | 142 | 1.2 | 1 0 99 | F 92% |
| 285.9 | 35.0 | A | 58.6 | 0.5 | 26 0 74 | F 93% |
| 292.7 | 34.2 | A | 23.7 | 0.2 | 40 13 48 | F 89% |
| 297.7 | 33.6 | A | 31.0 | 0.3 | 32 0 68 | F 96% |
| 302.1 | 33.1 | A | 2.51 | 0.0 | 25 21 54 | F 96% |
| 306.0 | 32.7 | A | 580 | 5.1 | 6 0 94 | F 83% |
| 318.8 | 31.4 | A | 3.47 | 0.0 | 1 2 97 | F 94% |
| 324.8 | 30.8 | A | 163 | 1.4 | 50 38 12 | F 88% |
| 328.1 | 30.5 | A | 21.6 | 0.2 | 85 1 14 | F 96% |
| 329.9 | 30.3 | A | 182 | 1.6 | 48 1 52 | F 87% |
| 335.9 | 29.8 | A | 36.0 | 0.3 | 99 0 1 | F 79% |
| 337.4 | 29.6 | A | 101 | 0.9 | 0 100 0 | F 87% |
| 343.2 | 29.1 | A | 197 | 1.7 | 3 23 74 | F 85% |
| 356.5 | 28.0 | A | 65.7 | 0.6 | 4 92 4 | F 82% |
| 363.0 | 27.6 | A | 155 | 1.4 | 67 0 33 | F 87% |
| 367.6 | 27.2 | A | 76.3 | 0.7 | 29 71 0 | F 82%, Si 16% |
| 370.5 | 27.0 | A | 78.3 | 0.7 | 1 83 17 | F 89% |
| 375.8 | 26.6 | A | 73.8 | 0.6 | 1 70 28 | F 82% |
| 381.0 | 26.2 | A | 58.6 | 0.5 | 12 71 17 | F 87% |
| 383.6 | 26.1 | A | 14.9 | 0.1 | 80 1 19 | F 88% |
| 385.4 | 25.9 | A | 102 | 0.9 | 79 17 4 | F 90% |
| 387.8 | 25.8 | A | 11.5 | 0.1 | 43 49 9 | F 99% |
| 390.4 | 25.6 | A | 26.6 | 0.2 | 18 1 81 | F 94% |
| 393.2 | 25.4 | A | 5.57 | 0.0 | 75 4 21 | F 86% |
| 401.0 | 24.9 | A | 211 | 1.8 | 30 68 2 | F 96% |
| 405.9 | 24.6 | A | 115 | 1.0 | 1 69 30 | F 96% |
| 412.2 | 24.3 | A | 37.2 | 0.3 | 4 96 0 | F 97% |
| 426.3 | 23.5 | A | 0.939 | 0.0 | 62 8 30 | F 98% |
| 433.4 | 23.1 | A | 18.6 | 0.2 | 61 13 26 | F 98% |
| 449.0 | 22.3 | A | 61.0 | 0.5 | 1 99 0 | F 94% |
| 470.0 | 21.3 | A | 7.95 | 0.1 | 11 9 80 | F 84%, Si 16% |
| 472.5 | 21.2 | A | 180 | 1.6 | 37 12 50 | F 86% |
| 485.4 | 20.6 | A | 20.9 | 0.2 | 78 11 11 | F 86% |
| 490.6 | 20.4 | A | 140 | 1.2 | 50 2 47 | F 83%, Si 16% |
| 498.4 | 20.1 | A | 67.5 | 0.6 | 22 55 23 | F 73%, Si 24% |
| 505.8 | 19.8 | A | 2.03 | 0.0 | 1 98 1 | F 97%; stretches Si–F |
| 507.1 | 19.7 | A | 14.6 | 0.1 | 0 90 10 | F 84% |
| 514.6 | 19.4 | A | 15.8 | 0.1 | 0 70 30 | F 88% |
| 528.4 | 18.9 | A | 2.55 | 0.0 | 8 1 92 | F 88% |
| 558.0 | 17.9 | A | 33.4 | 0.3 | 0 99 1 | F 97% |
| 614.6 | 16.3 | A | 344 | 3.0 | 0 92 8 | F 82%, Se 18% |
| 629.0 | 15.9 | A | 274 | 2.4 | 47 29 24 | F 81%, Se 18% |
| 655.3 | 15.3 | A | 303 | 2.6 | 25 62 13 | F 81%, Se 18% |
| 663.6 | 15.1 | A | 561 | 4.9 | 2 94 5 | F 76%, Si 16%; stretches Si–F |
| 670.5 | 14.9 | A | 160 | 1.4 | 0 3 97 | F 82% |
| 672.9 | 14.9 | A | 601 | 5.2 | 3 26 72 | F 74% |
| 685.7 | 14.6 | A | 80.0 | 0.7 | 29 54 18 | F 89%; stretches Si–F |
| 693.7 | 14.4 | A | 741 | 6.5 | 0 87 12 | F 74%, Si 19%; stretches Si–F |
| 699.2 | 14.3 | A | 228 | 2.0 | 42 13 45 | F 71%, Si 19%; stretches Si–F |
| 706.6 | 14.2 | A | 303 | 2.6 | 14 55 31 | F 60%, Si 36%; stretches Si–F |
| 714.2 | 14.0 | A | 43.7 | 0.4 | 44 0 56 | F 74%, Se 17% |
| 723.3 | 13.8 | A | 615 | 5.4 | 99 1 0 | Si 53%, F 45%; stretches Si–F |
| 727.8 | 13.7 | A | 114 | 1.0 | 69 0 31 | F 73%, Se 16% |
| 737.0 | 13.6 | A | 85.9 | 0.7 | 17 8 74 | F 64%, Si 25%; stretches Si–F |
| 739.1 | 13.5 | A | 524 | 4.6 | 94 5 1 | F 63%, Si 27%; stretches Si–F |
| 772.5 | 12.9 | A | 241 | 2.1 | 8 14 78 | Si 53%, F 44%; stretches Si–F |
| 786.3 | 12.7 | A | 12.3 | 0.1 | 0 61 39 | F 99%; stretches Si–F |
| 793.4 | 12.6 | A | 479 | 4.2 | 7 1 92 | Si 53%, F 44%; stretches Si–F |
| 975.3 | 10.3 | A | 347 | 3.0 | 37 24 39 | F 50%, Si 49%; stretches Si–F |
| 1013.6 | 9.9 | A | 340 | 3.0 | 0 57 43 | Si 50%, F 50%; stretches Si–F |
| 1034.2 | 9.7 | A | 280 | 2.4 | 70 12 18 | Si 50%, F 50%; stretches Si–F |

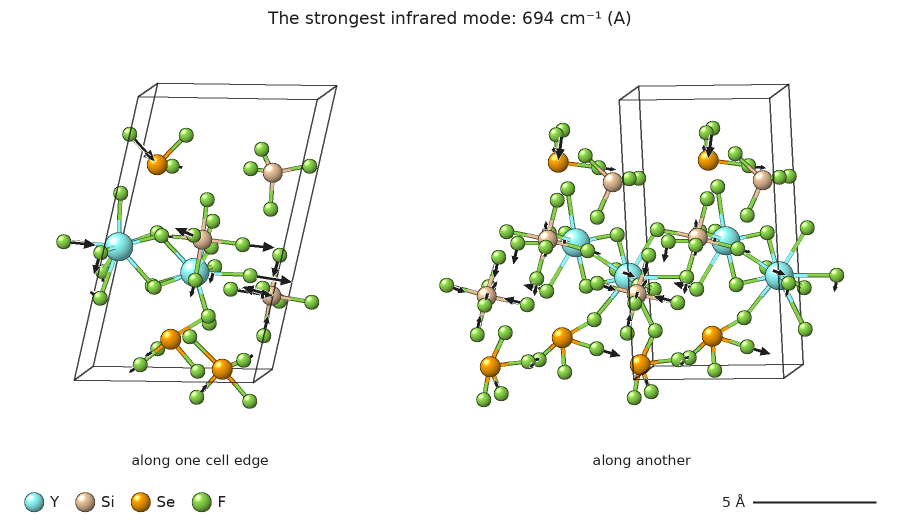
The strongest infrared mode of polymorph F2 of Y2Si3Se3F30, at 694 cm⁻¹ (A). Its kinetic energy and motion: F 74%, Si 19%; stretches Si–F. The arrows give the atoms' displacements, much enlarged and seen along two edges of the cell. Those under 15% of the largest are left out.

## The spectrum

A line's oscillator tensor is S(αβ) = 4π(e²/4πε₀) p(α) p(β)/V, with e²/4πε₀ = 14.400 eV Å and V = 535.87 Å³, times 521.47² to put it in cm⁻². With ε∞, from the permittivity's run, in the last row:

| cm⁻¹ | S xx | yy | zz | yz | xz | xy |
| --- | --- | --- | --- | --- | --- | --- |
| 32.4 | 73 | 4 | 5 | 5 | -19 | -17 |
| 38.5 | 12 | 21 | 10 | -14 | -11 | 16 |
| 42.6 | 12 | 10 | 6 | -8 | -9 | 11 |
| 47.2 | 80 | 121 | 10 | -34 | -28 | 99 |
| 55.1 | 119 | 379 | 53 | -142 | -80 | 212 |
| 58.4 | 64 | 160 | 78 | -112 | -71 | 101 |
| 61.7 | 150 | 13 | 86 | 33 | -114 | -44 |
| 63.9 | 94 | 14 | 6 | 9 | -24 | -37 |
| 67.4 | 19 | 123 | 32 | -62 | 24 | -48 |
| 75.0 | 259 | 111 | 136 | 123 | -188 | -170 |
| 77.7 | 9 | 40 | 244 | -99 | -47 | 19 |
| 79.5 | 0 | 59 | 87 | -71 | 3 | -3 |
| 81.9 | 35 | 20 | 33 | 26 | 34 | 26 |
| 89.8 | 39 | 17 | 22 | -19 | -29 | 25 |
| 101.4 | 14 | 267 | 449 | -346 | -78 | 60 |
| 103.5 | 10 | 3 | 22 | -8 | -15 | 6 |
| 104.9 | 278 | 13 | 94 | 35 | -162 | -61 |
| 108.0 | 6 | 8 | 465 | -61 | -53 | 7 |
| 112.7 | 349 | 255 | 143 | -191 | -223 | 298 |
| 117.9 | 3 | 129 | 13 | -40 | 6 | -20 |
| 118.3 | 258 | 264 | 1 | 16 | 16 | 261 |
| 124.6 | 19 | 177 | 447 | 281 | 91 | 57 |
| 128.3 | 35 | 185 | 201 | 193 | -84 | -81 |
| 130.7 | 560 | 44 | 223 | -99 | -353 | 157 |
| 135.1 | 40 | 171 | 297 | -225 | 109 | -83 |
| 138.4 | 14 | 185 | 54 | -100 | 28 | -52 |
| 141.2 | 133 | 58 | 319 | -136 | -206 | 88 |
| 145.8 | 422 | 1983 | 2114 | -2047 | 945 | -915 |
| 149.7 | 0 | 930 | 511 | -690 | -8 | 11 |
| 157.2 | 259 | 183 | 366 | -259 | -308 | 218 |
| 162.0 | 469 | 1104 | 1041 | 1072 | -699 | -720 |
| 167.1 | 1079 | 379 | 283 | -327 | -552 | 639 |
| 169.6 | 227 | 3259 | 2252 | -2709 | -716 | 861 |
| 175.9 | 2003 | 128 | 203 | -161 | -638 | 507 |
| 179.3 | 2892 | 6 | 858 | -74 | -1575 | 136 |
| 193.6 | 218 | 198 | 519 | -320 | -337 | 208 |
| 199.0 | 1543 | 2223 | 370 | 907 | -756 | -1852 |
| 203.5 | 7027 | 4960 | 294 | -1208 | 1438 | -5904 |
| 208.7 | 17528 | 4727 | 2 | 91 | -176 | -9102 |
| 214.3 | 28 | 86 | 147 | 112 | 64 | 49 |
| 221.0 | 92 | 11569 | 437 | 2248 | 201 | 1033 |
| 226.5 | 13041 | 8521 | 106 | 950 | 1176 | 10542 |
| 237.5 | 4504 | 577 | 687 | 630 | 1759 | 1613 |
| 241.2 | 422 | 9283 | 1227 | 3374 | 719 | 1978 |
| 253.6 | 6018 | 6805 | 1059 | 2685 | 2525 | 6400 |
| 261.5 | 402 | 295 | 1431 | -649 | -759 | 344 |
| 263.3 | 101 | 5399 | 85 | -678 | 93 | -739 |
| 269.2 | 335 | 1353 | 248 | -580 | 288 | -673 |
| 270.0 | 229 | 291 | 1572 | -676 | -600 | 258 |
| 274.4 | 1624 | 3426 | 2860 | -3130 | -2155 | 2359 |
| 280.8 | 97 | 3 | 13246 | 186 | -1134 | -16 |
| 285.9 | 1418 | 19 | 4079 | -278 | 2405 | -164 |
| 292.7 | 889 | 280 | 1066 | 547 | 973 | 499 |
| 297.7 | 941 | 3 | 1978 | 73 | -1364 | -50 |
| 302.1 | 59 | 50 | 128 | 80 | -87 | -54 |
| 306.0 | 3067 | 119 | 51425 | 2475 | -12558 | -604 |
| 318.8 | 4 | 6 | 316 | -45 | 36 | -5 |
| 324.8 | 7645 | 5873 | 1790 | -3243 | -3700 | 6700 |
| 328.1 | 1739 | 18 | 277 | -71 | 694 | -179 |
| 329.9 | 8198 | 127 | 8849 | 1062 | 8517 | 1022 |
| 335.9 | 3360 | 5 | 23 | -11 | 280 | -135 |
| 337.4 | 2 | 9478 | 33 | 557 | -7 | -125 |
| 343.2 | 487 | 4337 | 13769 | -7727 | -2588 | 1453 |
| 356.5 | 233 | 5696 | 258 | -1212 | 245 | -1153 |
| 363.0 | 9824 | 3 | 4809 | 120 | -6874 | -171 |
| 367.6 | 2101 | 5072 | 9 | -215 | 138 | -3265 |
| 370.5 | 44 | 6106 | 1229 | 2739 | -233 | -519 |
| 375.8 | 89 | 4888 | 1978 | 3109 | -420 | -661 |
| 381.0 | 661 | 3936 | 922 | 1905 | -781 | -1613 |
| 383.6 | 1120 | 11 | 273 | -55 | 553 | -112 |
| 385.4 | 7667 | 1598 | 383 | 783 | -1714 | -3501 |
| 387.8 | 461 | 526 | 96 | -224 | 210 | -492 |
| 390.4 | 447 | 26 | 2031 | -228 | 952 | -107 |
| 393.2 | 394 | 23 | 108 | -50 | 206 | -95 |
| 401.0 | 5935 | 13557 | 392 | 2306 | -1526 | -8970 |
| 405.9 | 63 | 7501 | 3303 | 4977 | -457 | -689 |
| 412.2 | 148 | 3360 | 0 | 13 | -3 | -706 |
| 426.3 | 55 | 7 | 26 | 14 | -38 | -20 |
| 433.4 | 1069 | 229 | 457 | 323 | 699 | 494 |
| 449.0 | 68 | 5677 | 4 | -156 | -17 | 622 |
| 470.0 | 79 | 70 | 599 | 205 | 218 | 75 |
| 472.5 | 6341 | 2074 | 8558 | -4213 | 7367 | -3626 |
| 485.4 | 1545 | 215 | 210 | 213 | -570 | -577 |
| 490.6 | 6601 | 318 | 6249 | 1409 | -6423 | -1448 |
| 498.4 | 1393 | 3525 | 1445 | -2257 | -1419 | 2216 |
| 505.8 | 1 | 188 | 2 | 17 | -1 | -16 |
| 507.1 | 3 | 1234 | 137 | -412 | 20 | -59 |
| 514.6 | 1 | 1040 | 450 | 684 | 21 | 33 |
| 528.4 | 18 | 2 | 220 | -21 | 63 | -6 |
| 558.0 | 4 | 3112 | 26 | 285 | 10 | 108 |
| 614.6 | 5 | 29659 | 2749 | -9030 | -111 | 366 |
| 629.0 | 12149 | 7367 | 6326 | 6826 | -8767 | -9460 |
| 655.3 | 7182 | 17711 | 3620 | 8007 | 5099 | 11279 |
| 663.6 | 860 | 49432 | 2555 | 11239 | 1482 | 6519 |
| 670.5 | 6 | 490 | 14555 | 2669 | -307 | -56 |
| 672.9 | 1527 | 14500 | 40549 | -24248 | -7869 | 4705 |
| 685.7 | 2152 | 4047 | 1333 | 2323 | 1694 | 2951 |
| 693.7 | 301 | 60976 | 8554 | -22839 | 1604 | -4281 |
| 699.2 | 8987 | 2892 | 9621 | 5275 | 9298 | 5098 |
| 706.6 | 3969 | 15742 | 8831 | 11790 | 5920 | 7904 |
| 714.2 | 1803 | 0 | 2313 | 3 | 2042 | 3 |
| 723.3 | 57374 | 348 | 161 | -236 | 3035 | -4468 |
| 727.8 | 7410 | 24 | 3295 | 283 | -4941 | -424 |
| 737.0 | 1414 | 681 | 5999 | 2021 | 2912 | 981 |
| 739.1 | 46545 | 2254 | 599 | -1162 | 5280 | -10242 |
| 772.5 | 1860 | 3100 | 17725 | 7413 | -5741 | -2401 |
| 786.3 | 0 | 712 | 447 | 564 | 3 | 4 |
| 793.4 | 3158 | 663 | 41259 | 5232 | -11415 | -1447 |
| 975.3 | 12185 | 7758 | 12739 | 9941 | -12459 | -9723 |
| 1013.6 | 2 | 18194 | 13866 | -15883 | -161 | 185 |
| 1034.2 | 18552 | 3116 | 4715 | 3833 | 9353 | 7603 |
| ε∞ | 2.017 | 2.087 | 2.069 | -0.012 | -0.024 | -0.006 |

Each line is a damped oscillator, which adds S/(ω₀² − ω² − iγω) to ε∞. A harmonic calculation gives no γ, so for drawing and tabulating the curves it is set to 3 cm⁻¹ plus 2% of ω₀, which is a setting and not a result. The peaks' heights rest on that, and their areas don't. With the complex index N = √ε, the reflectivity at normal incidence is |(N − 1)/(N + 1)|² and the absorption coefficient is 4πω Im N, with ω in cm⁻¹. Where a line is strong enough for its longitudinal frequency to lie well above it compared with the damping, the real part of the permittivity along its polarisation is negative over much of the range between the two, so light of that polarisation is strongly reflected there (a reststrahlen band), with a peak reflectivity that depends on the assumed damping. The permittivity has off-diagonal entries, which mix the polarisations, so these curves from its diagonal are approximate.

| cm⁻¹ | ε xx (real, imaginary) | ε yy (real, imaginary) | ε zz (real, imaginary) | Reflectivity along x, y, z (%) | Mean absorption (cm⁻¹) |
| --- | --- | --- | --- | --- | --- |
| 15 | 4.71, 0.02 | 5.12, 0.01 | 4.52, 0.01 | 13.6 15.0 13.0 | 0.538 |
| 30 | 5.05, 0.27 | 5.29, 0.06 | 4.61, 0.04 | 14.8 15.5 13.3 | 10.1 |
| 45 | 4.94, 0.30 | 5.74, 0.44 | 4.70, 0.09 | 14.5 17.0 13.6 | 33.8 |
| 60 | 4.76, 0.74 | 4.26, 0.79 | 4.68, 0.51 | 14.1 12.5 13.7 | 120 |
| 75 | 4.48, 0.87 | 4.88, 0.52 | 5.01, 0.82 | 13.4 14.4 15.0 | 159 |
| 90 | 4.65, 0.19 | 5.09, 0.16 | 4.68, 0.21 | 13.5 14.9 13.6 | 48.7 |
| 105 | 5.01, 0.70 | 5.27, 0.36 | 4.76, 0.96 | 14.9 15.5 14.4 | 200 |
| 120 | 4.77, 0.53 | 5.34, 0.71 | 4.97, 0.43 | 14.0 15.9 14.6 | 186 |
| 135 | 4.99, 0.51 | 6.13, 0.75 | 5.05, 0.95 | 14.7 18.2 15.3 | 269 |
| 150 | 5.58, 0.48 | 4.83, 2.10 | 3.59, 1.68 | 16.5 16.5 12.2 | 630 |
| 165 | 6.77, 1.54 | 6.18, 2.09 | 4.48, 1.65 | 20.5 19.8 14.6 | 754 |
| 180 | 4.98, 3.55 | 5.18, 0.73 | 3.27, 1.13 | 20.3 15.5 9.7 | 921 |
| 195 | 8.93, 2.46 | 8.26, 1.93 | 4.05, 0.67 | 26.0 24.2 11.7 | 741 |
| 210 | -0.85, 12.09 | 4.92, 4.90 | 4.45, 0.32 | 46.8 24.0 12.8 | 3192 |
| 225 | 3.64, 7.68 | 2.40, 8.27 | 4.99, 0.45 | 31.7 34.4 14.7 | 3225 |
| 240 | -0.57, 3.02 | 3.07, 5.89 | 5.65, 1.20 | 29.1 26.8 17.3 | 2952 |
| 255 | 0.14, 3.17 | 1.02, 4.26 | 6.47, 1.24 | 23.7 24.2 19.5 | 2959 |
| 270 | 1.57, 1.11 | 0.67, 2.58 | 8.29, 2.84 | 5.0 17.3 25.1 | 2153 |
| 285 | 2.21, 1.12 | 1.24, 0.65 | 4.58, 5.75 | 6.3 2.2 26.2 | 2176 |
| 300 | 2.77, 1.18 | 2.59, 0.44 | 10.37, 8.16 | 8.2 5.8 34.8 | 2101 |
| 315 | 3.53, 1.25 | 3.98, 0.75 | -3.99, 4.58 | 10.9 11.5 55.2 | 3642 |
| 330 | 1.19, 4.84 | 3.89, 2.19 | -0.26, 4.46 | 26.0 14.4 30.7 | 4769 |
| 345 | 1.01, 1.12 | 1.91, 2.63 | -1.67, 4.35 | 5.6 13.9 39.6 | 4476 |
| 360 | 2.84, 2.58 | 2.87, 2.41 | 0.15, 1.77 | 13.9 13.2 17.2 | 3425 |
| 375 | 1.37, 1.38 | 1.66, 3.55 | 0.13, 1.36 | 6.7 19.1 15.6 | 3745 |
| 390 | 0.39, 1.97 | 1.89, 1.89 | 0.46, 1.05 | 15.7 9.8 8.9 | 3445 |
| 405 | 0.13, 1.22 | 0.24, 4.17 | 0.78, 1.03 | 15.0 27.1 5.9 | 4496 |
| 420 | 1.00, 0.32 | -0.01, 0.91 | 0.98, 0.28 | 0.6 17.4 0.5 | 1716 |
| 435 | 1.40, 0.37 | 1.27, 0.51 | 1.45, 0.26 | 1.3 1.5 1.1 | 883 |
| 450 | 1.83, 0.23 | 1.32, 1.23 | 1.92, 0.24 | 2.4 5.8 2.8 | 1253 |
| 465 | 2.43, 0.62 | 1.66, 0.44 | 2.61, 0.80 | 5.5 2.2 6.6 | 1187 |
| 480 | 1.83, 0.95 | 1.85, 0.40 | 1.51, 1.00 | 4.7 2.8 4.3 | 1757 |
| 495 | 1.05, 1.08 | 2.26, 0.68 | 1.12, 1.04 | 5.2 5.0 4.7 | 2391 |
| 510 | 1.33, 0.25 | 1.98, 0.53 | 1.40, 0.32 | 0.8 3.6 1.1 | 914 |
| 525 | 1.69, 0.12 | 2.24, 0.23 | 1.71, 0.17 | 1.7 4.1 1.9 | 417 |
| 540 | 1.91, 0.09 | 2.65, 0.21 | 1.95, 0.11 | 2.6 5.8 2.8 | 309 |
| 555 | 2.10, 0.08 | 2.99, 0.50 | 2.17, 0.10 | 3.4 7.5 3.7 | 485 |
| 570 | 2.28, 0.09 | 3.06, 0.33 | 2.38, 0.11 | 4.1 7.6 4.6 | 377 |
| 585 | 2.48, 0.11 | 3.68, 0.40 | 2.62, 0.14 | 5.0 10.0 5.6 | 444 |
| 600 | 2.73, 0.17 | 4.63, 0.94 | 2.94, 0.23 | 6.1 13.9 7.0 | 849 |
| 615 | 3.14, 0.41 | 3.78, 3.65 | 3.20, 0.63 | 8.0 19.1 8.5 | 2954 |
| 630 | 2.69, 1.39 | 3.02, 1.96 | 3.15, 0.99 | 8.7 11.7 9.0 | 3237 |
| 645 | 2.74, 0.66 | 4.72, 2.03 | 3.74, 0.83 | 6.8 16.1 10.8 | 2350 |
| 660 | 2.64, 0.91 | 4.27, 6.03 | 4.69, 2.23 | 7.0 26.9 16.4 | 5599 |
| 675 | 3.10, 0.72 | 0.76, 4.26 | 1.19, 4.97 | 8.3 25.1 26.5 | 8308 |
| 690 | 3.80, 1.14 | 1.70, 5.84 | 1.15, 2.27 | 11.5 28.5 13.2 | 7532 |
| 705 | 4.11, 2.15 | -2.38, 3.70 | 0.58, 2.08 | 14.8 45.7 14.9 | 9587 |
| 720 | 4.27, 5.35 | -1.64, 1.18 | 0.81, 1.04 | 24.9 55.3 5.8 | 9028 |
| 735 | 0.26, 5.13 | -0.60, 0.68 | 1.18, 1.04 | 30.3 41.8 4.6 | 8851 |
| 750 | -1.78, 2.04 | -0.15, 0.39 | 1.50, 0.65 | 46.2 32.3 2.6 | 7204 |
| 765 | -0.48, 0.74 | 0.31, 0.34 | 2.27, 1.19 | 35.5 8.1 6.8 | 4767 |
| 780 | 0.11, 0.46 | 0.40, 0.31 | 1.74, 1.78 | 15.2 5.6 9.1 | 4154 |
| 795 | 0.40, 0.41 | 0.57, 0.20 | 0.28, 2.94 | 6.0 2.3 21.7 | 5281 |
| 810 | 0.63, 0.19 | 0.76, 0.11 | -0.18, 0.80 | 1.7 0.6 23.4 | 3020 |
| 825 | 0.86, 0.12 | 0.92, 0.08 | 0.42, 0.31 | 0.2 0.1 5.2 | 1143 |
| 840 | 1.02, 0.09 | 1.04, 0.06 | 0.76, 0.17 | 0.0 0.0 0.7 | 603 |
| 855 | 1.15, 0.07 | 1.15, 0.05 | 0.98, 0.12 | 0.2 0.1 0.1 | 413 |
| 870 | 1.26, 0.06 | 1.24, 0.05 | 1.14, 0.09 | 0.3 0.3 0.2 | 322 |
| 885 | 1.35, 0.05 | 1.33, 0.05 | 1.27, 0.07 | 0.6 0.5 0.4 | 276 |
| 900 | 1.44, 0.05 | 1.40, 0.05 | 1.38, 0.07 | 0.8 0.7 0.7 | 257 |
| 915 | 1.52, 0.05 | 1.48, 0.05 | 1.48, 0.07 | 1.1 1.0 1.0 | 266 |
| 930 | 1.60, 0.07 | 1.57, 0.06 | 1.59, 0.08 | 1.4 1.3 1.4 | 314 |
| 945 | 1.71, 0.10 | 1.66, 0.09 | 1.71, 0.12 | 1.8 1.6 1.8 | 462 |
| 960 | 1.85, 0.23 | 1.79, 0.18 | 1.88, 0.26 | 2.5 2.2 2.6 | 991 |
| 975 | 1.66, 0.60 | 1.72, 0.44 | 1.70, 0.66 | 2.7 2.4 3.1 | 2625 |
| 990 | 1.45, 0.27 | 1.67, 0.31 | 1.52, 0.36 | 1.1 1.9 1.6 | 1551 |
| 1005 | 1.63, 0.19 | 1.83, 0.58 | 1.70, 0.50 | 1.6 3.2 2.5 | 1995 |
| 1020 | 1.82, 0.36 | 1.21, 0.68 | 1.28, 0.58 | 2.6 2.3 1.9 | 2892 |
| 1035 | 1.44, 0.78 | 1.19, 0.33 | 1.24, 0.36 | 3.1 0.7 0.9 | 2699 |
| 1050 | 1.17, 0.29 | 1.27, 0.13 | 1.28, 0.15 | 0.6 0.4 0.5 | 1139 |
| 1065 | 1.31, 0.11 | 1.37, 0.07 | 1.38, 0.07 | 0.5 0.6 0.7 | 492 |
| 1080 | 1.41, 0.06 | 1.45, 0.04 | 1.46, 0.05 | 0.8 0.9 0.9 | 286 |
| 1095 | 1.47, 0.04 | 1.50, 0.03 | 1.51, 0.03 | 0.9 1.0 1.1 | 196 |
| 1110 | 1.52, 0.03 | 1.54, 0.02 | 1.55, 0.03 | 1.1 1.2 1.2 | 147 |
| 1125 | 1.56, 0.02 | 1.57, 0.02 | 1.58, 0.02 | 1.2 1.3 1.3 | 117 |
| 1140 | 1.59, 0.02 | 1.60, 0.02 | 1.61, 0.02 | 1.3 1.4 1.4 | 97.1 |
| 1155 | 1.61, 0.02 | 1.63, 0.01 | 1.64, 0.01 | 1.4 1.5 1.5 | 82.9 |
| 1170 | 1.63, 0.01 | 1.65, 0.01 | 1.66, 0.01 | 1.5 1.5 1.6 | 72.4 |
| 1185 | 1.65, 0.01 | 1.67, 0.01 | 1.68, 0.01 | 1.6 1.6 1.7 | 64.2 |
| 1200 | 1.67, 0.01 | 1.68, 0.01 | 1.69, 0.01 | 1.6 1.7 1.7 | 57.6 |

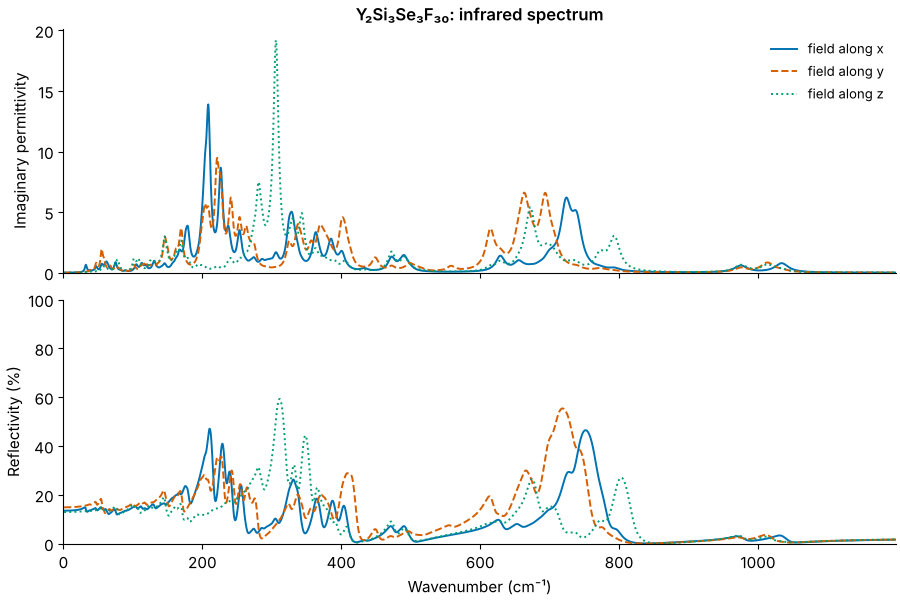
The imaginary permittivity (top) and the reflectivity at normal incidence (bottom) of polymorph F2 of Y2Si3Se3F30, for light polarised along each Cartesian axis. Each line has an assumed width of 3 cm⁻¹ plus 2% of its frequency.

Without damping, the widest bands of negative permittivity are 739–769 cm⁻¹ along x; 707–723 cm⁻¹ along y; 794–817 cm⁻¹ along z.

## Error bars

The whole strength is 11472 ± 1 km/mol per formula unit. None of the tests changes it in these digits. With the field's response in HSE06 instead it is 11485 km/mol per formula unit, which the error bar leaves out.

The error bars are numerical, and rounded up. They leave out the functional's own error, which is usually the larger, and all effects of temperature.

## Limits

Widths are assumed. Overtones, combinations, free carriers and the shifts that a powder's grains cause are left out.
